# Absorption with the atoms in motion: KRbTa3AuO9, polymorph F1

The nominal charges in KRbTa3AuO9 are K +1, Rb +1, Ta +5, Au +1 and O -2.

## Absorption with the atoms in motion, of KRbTa3AuO9 in polymorph F1

Structure: F1-1 (P-1), 60 atoms, which stands for 68% of the polymorph's weight at 300 K; these results are for that ordering alone

Displacing a supercell's atoms lets light drive transitions that the static crystal forbids, by momentum or by symmetry, and it shifts and smears the allowed ones. So the independent-particle spectrum of the main supercell of 120 atoms, from the calculation of the gap against temperature, is compared at rest and as displaced for 300 K. Each is VASP's, in r²SCAN+rVV10 at the held density, on a 3×3×2 mesh of 9 distinct wave vectors, with Gaussians of 0.1 eV. It is used up to 6.44 eV, within which the empty bands cover every transition. The density comes from one wave vector and the mesh need not have the crystal's symmetry, so directions that should be alike can differ a little.

### At rest

The least gap on the mesh is 2.4384 eV. VASP printed these diagonal components:

```
  frequency dependent IMAGINARY DIELECTRIC FUNCTION (independent particle, no local field effects) density-density
     E(ev)      X         Y         Z
    1.500000    0.000000    0.000000    0.000000
    1.600000    0.000000    0.000000    0.000000
    1.700000    0.000000    0.000000    0.000000
    1.800000    0.000000    0.000000    0.000000
    1.900000    0.000000    0.000000    0.000000
    2.000000    0.000000    0.000000    0.000000
    2.100000    0.000000    0.000000    0.000000
    2.200000    0.000002    0.000008    0.000000
    2.300000    0.000363    0.001014    0.000035
    2.400000    0.010742    0.021553    0.000820
    2.500000    0.073277    0.098527    0.006148
    2.600000    0.210887    0.108888    0.027638
    2.700000    0.377148    0.073988    0.059847
    2.800000    0.210539    0.065418    0.097026
    2.900000    0.068593    0.052878    0.181405
    3.000000    0.045036    0.056675    0.129678
    3.100000    0.060485    0.159931    0.093238
    3.200000    0.269979    0.290535    0.166643
    3.300000    0.685438    0.157253    0.308410
    3.400000    0.668782    0.156071    0.314397
    3.500000    0.394517    0.380848    0.198873
    3.600000    0.378651    0.557201    0.264684
    3.700000    0.473778    0.729633    0.422141
    3.800000    0.553266    0.819404    0.621348
    3.900000    1.019731    1.031333    0.834469
    4.000000    1.433121    1.648857    1.002481
    4.100000    1.205061    1.412739    1.128064
    4.200000    0.988995    1.254771    0.985561
    4.300000    1.006902    1.429404    1.013201
    4.400000    1.656163    1.606994    1.472695
    4.500000    2.290632    1.608004    1.736149
    4.600000    2.463672    1.722596    2.013288
    4.700000    2.723451    2.259088    2.609937
    4.800000    2.973038    2.730211    2.974858
    4.900000    2.804836    2.793164    3.237090
    5.000000    2.940989    3.284643    4.140038
    5.100000    3.527708    4.120523    4.900869
    5.200000    4.139102    4.911838    5.161378
    5.300000    5.285480    5.562360    5.299508
    5.400000    6.142373    5.659765    5.553740
    5.500000    6.232816    5.726173    5.306689
    5.600000    6.381677    6.457476    5.286203
    5.700000    6.135559    6.840400    5.513471
    5.800000    5.315915    6.519320    5.760380
    5.900000    4.834293    6.062396    6.097985
    6.000000    4.835278    5.777921    5.872786
    6.100000    5.087537    5.524541    5.604011
    6.200000    5.250206    5.190383    5.446359
    6.300000    5.032996    4.909871    5.090047
    6.400000    4.708993    4.504370    4.652582
```

### At 300 K, pattern 1, forward

The least gap on the mesh is 1.9729 eV. VASP printed these diagonal components:

```
  frequency dependent IMAGINARY DIELECTRIC FUNCTION (independent particle, no local field effects) density-density
     E(ev)      X         Y         Z
    1.500000    0.000000    0.000000    0.000000
    1.600000    0.000000    0.000000    0.000000
    1.700000    0.000000    0.000001    0.000000
    1.800000    0.000055    0.000102    0.000026
    1.900000    0.001424    0.002268    0.000545
    2.000000    0.018566    0.012331    0.002698
    2.100000    0.100026    0.035275    0.008364
    2.200000    0.099065    0.031282    0.007593
    2.300000    0.033829    0.016371    0.004597
    2.400000    0.070756    0.027277    0.013496
    2.500000    0.146946    0.096665    0.021864
    2.600000    0.127705    0.119030    0.033569
    2.700000    0.106449    0.079584    0.060639
    2.800000    0.159531    0.080473    0.073162
    2.900000    0.188160    0.173610    0.106399
    3.000000    0.281724    0.264480    0.135993
    3.100000    0.320355    0.337856    0.173748
    3.200000    0.305918    0.391660    0.230671
    3.300000    0.412189    0.414206    0.256124
    3.400000    0.509007    0.486310    0.341994
    3.500000    0.632726    0.633298    0.492589
    3.600000    0.850878    0.810741    0.573766
    3.700000    0.963973    0.927204    0.629705
    3.800000    0.811637    1.072225    0.687738
    3.900000    0.774197    1.544841    0.863844
    4.000000    0.864750    2.082114    1.218381
    4.100000    1.029777    2.104997    1.424056
    4.200000    1.216335    1.710345    1.551422
    4.300000    1.456991    1.651658    1.877880
    4.400000    1.748328    1.723322    1.979192
    4.500000    2.089686    1.812354    2.087151
    4.600000    2.394425    2.033216    2.318575
    4.700000    2.625411    2.430939    2.856645
    4.800000    2.833952    2.810550    3.437577
    4.900000    3.265805    3.162717    3.755375
    5.000000    3.794873    3.546707    4.118904
    5.100000    4.127800    4.004634    4.433414
    5.200000    4.459011    4.520121    4.824236
    5.300000    4.797879    4.969130    4.958990
    5.400000    5.353755    5.476517    5.101289
    5.500000    5.961746    5.822045    5.273355
    5.600000    6.064117    5.726915    5.436934
    5.700000    5.796171    5.601225    5.572385
    5.800000    5.630135    5.674430    5.512073
    5.900000    5.369808    5.627800    5.424425
    6.000000    5.008887    5.489361    5.264940
    6.100000    4.851230    5.404109    5.033831
    6.200000    4.791002    5.290367    4.868750
    6.300000    4.812039    5.055984    4.635263
    6.400000    4.755767    4.783029    4.516351
```

### At 300 K, pattern 1, reversed

The least gap on the mesh is 2.1596 eV. VASP printed these diagonal components:

```
  frequency dependent IMAGINARY DIELECTRIC FUNCTION (independent particle, no local field effects) density-density
     E(ev)      X         Y         Z
    1.500000    0.000000    0.000000    0.000000
    1.600000    0.000000    0.000000    0.000000
    1.700000    0.000000    0.000000    0.000000
    1.800000    0.000000    0.000000    0.000000
    1.900000    0.000002    0.000003    0.000000
    2.000000    0.000298    0.000431    0.000055
    2.100000    0.007869    0.008494    0.001274
    2.200000    0.037088    0.028252    0.005765
    2.300000    0.053055    0.027339    0.009034
    2.400000    0.112472    0.025286    0.024168
    2.500000    0.115416    0.017213    0.079086
    2.600000    0.094930    0.046397    0.137403
    2.700000    0.135310    0.080838    0.123294
    2.800000    0.136741    0.083031    0.132307
    2.900000    0.182945    0.079542    0.118225
    3.000000    0.318451    0.148230    0.185674
    3.100000    0.413149    0.175224    0.290747
    3.200000    0.361477    0.158017    0.281987
    3.300000    0.437057    0.253220    0.209344
    3.400000    0.706971    0.463621    0.292525
    3.500000    0.777514    0.522839    0.400500
    3.600000    0.584678    0.593007    0.461819
    3.700000    0.601100    0.756061    0.476898
    3.800000    0.730999    0.882704    0.541287
    3.900000    0.988836    1.022906    0.765634
    4.000000    1.100207    1.059302    0.964260
    4.100000    0.981157    1.077421    1.043719
    4.200000    1.164821    1.200892    1.096374
    4.300000    1.557382    1.453902    1.172018
    4.400000    1.935280    1.912655    1.521433
    4.500000    2.293893    2.341235    1.986414
    4.600000    2.609909    2.860580    2.388072
    4.700000    2.873378    3.421826    2.872932
    4.800000    3.237815    3.958591    3.560022
    4.900000    3.481317    4.457215    4.143698
    5.000000    3.525274    4.781708    4.591815
    5.100000    3.836369    5.021661    5.092949
    5.200000    4.512426    5.172006    5.422430
    5.300000    5.433347    5.442980    5.337588
    5.400000    5.914959    5.601054    5.459328
    5.500000    6.098694    5.657668    5.681346
    5.600000    5.834515    5.710548    5.590008
    5.700000    5.482173    5.631480    5.453716
    5.800000    5.258442    5.527462    5.456761
    5.900000    5.281909    5.378653    5.451293
    6.000000    4.983030    5.266536    5.283455
    6.100000    4.780378    5.179392    5.209696
    6.200000    4.826978    4.994005    5.189181
    6.300000    4.741246    4.680670    4.869116
    6.400000    4.552865    4.426168    4.643729
```

### At 300 K, pattern 2, forward

The least gap on the mesh is 2.3083 eV. VASP printed these diagonal components:

```
  frequency dependent IMAGINARY DIELECTRIC FUNCTION (independent particle, no local field effects) density-density
     E(ev)      X         Y         Z
    1.500000    0.000000    0.000000    0.000000
    1.600000    0.000000    0.000000    0.000000
    1.700000    0.000000    0.000000    0.000000
    1.800000    0.000000    0.000000    0.000000
    1.900000    0.000000    0.000000    0.000000
    2.000000    0.000001    0.000001    0.000000
    2.100000    0.000190    0.000164    0.000014
    2.200000    0.009092    0.007731    0.000678
    2.300000    0.069621    0.055922    0.005402
    2.400000    0.121318    0.088727    0.012737
    2.500000    0.158411    0.098388    0.033120
    2.600000    0.226730    0.108084    0.075309
    2.700000    0.179857    0.112279    0.131350
    2.800000    0.130722    0.102495    0.150248
    2.900000    0.092925    0.110126    0.104129
    3.000000    0.129301    0.155020    0.121677
    3.100000    0.321678    0.216169    0.193201
    3.200000    0.552091    0.272481    0.280141
    3.300000    0.568544    0.325615    0.328415
    3.400000    0.557155    0.504415    0.369921
    3.500000    0.494145    0.676445    0.413449
    3.600000    0.518824    0.741365    0.478965
    3.700000    0.673078    0.794240    0.557750
    3.800000    0.930196    1.026891    0.632194
    3.900000    1.010777    1.377757    0.717520
    4.000000    1.060915    1.528802    0.943041
    4.100000    1.006408    1.393944    1.115400
    4.200000    1.056709    1.341093    1.245964
    4.300000    1.330466    1.509821    1.535382
    4.400000    1.612548    1.714107    1.993164
    4.500000    2.034284    1.897205    2.406129
    4.600000    2.394240    2.169359    2.708511
    4.700000    2.625891    2.436042    2.757659
    4.800000    3.007030    2.687758    2.784002
    4.900000    3.431200    3.005439    3.227230
    5.000000    3.683845    3.591769    3.966781
    5.100000    3.930132    4.247732    4.501305
    5.200000    4.300029    4.913918    4.799419
    5.300000    4.972141    5.535578    4.876387
    5.400000    5.641529    5.869300    5.010114
    5.500000    6.364959    6.209170    5.320196
    5.600000    6.549166    6.439871    5.481979
    5.700000    6.233632    6.352647    5.538819
    5.800000    5.679066    5.956225    5.700321
    5.900000    5.111760    5.543138    5.798813
    6.000000    4.977795    5.273115    5.713062
    6.100000    4.927840    4.947838    5.472127
    6.200000    4.764063    4.768284    5.174869
    6.300000    4.585070    4.589159    4.918951
    6.400000    4.479618    4.427862    4.748564
```

### At 300 K, pattern 2, reversed

The least gap on the mesh is 2.3109 eV. VASP printed these diagonal components:

```
  frequency dependent IMAGINARY DIELECTRIC FUNCTION (independent particle, no local field effects) density-density
     E(ev)      X         Y         Z
    1.500000    0.000000    0.000000    0.000000
    1.600000    0.000000    0.000000    0.000000
    1.700000    0.000000    0.000000    0.000000
    1.800000    0.000000    0.000000    0.000000
    1.900000    0.000000    0.000000    0.000000
    2.000000    0.000000    0.000000    0.000000
    2.100000    0.000005    0.000013    0.000007
    2.200000    0.000251    0.000556    0.000277
    2.300000    0.002297    0.003665    0.001847
    2.400000    0.023003    0.012236    0.003616
    2.500000    0.154244    0.067384    0.013911
    2.600000    0.217730    0.115236    0.043937
    2.700000    0.215715    0.097119    0.095813
    2.800000    0.289530    0.106054    0.153001
    2.900000    0.195157    0.166420    0.225687
    3.000000    0.171372    0.205742    0.268339
    3.100000    0.202991    0.138942    0.245976
    3.200000    0.347381    0.208044    0.203999
    3.300000    0.601528    0.302005    0.257405
    3.400000    0.589877    0.290440    0.281290
    3.500000    0.470946    0.440445    0.371552
    3.600000    0.460136    0.732648    0.549693
    3.700000    0.489430    1.010729    0.770428
    3.800000    0.580136    1.115554    0.920622
    3.900000    0.798092    0.995113    0.946587
    4.000000    1.063748    1.125340    1.052571
    4.100000    1.255595    1.472625    1.289373
    4.200000    1.611180    1.842983    1.433056
    4.300000    1.806545    1.947102    1.565990
    4.400000    1.965608    1.937834    1.796697
    4.500000    2.198839    2.079457    2.036189
    4.600000    2.368716    2.238165    2.233417
    4.700000    2.507225    2.563645    2.516964
    4.800000    2.726377    3.050750    3.006910
    4.900000    2.979623    3.571570    3.625441
    5.000000    3.449536    3.946529    4.231301
    5.100000    4.089644    4.361332    4.694599
    5.200000    4.699844    4.927500    4.939902
    5.300000    5.449340    5.414442    5.146482
    5.400000    5.906382    5.666822    5.148728
    5.500000    5.949477    5.839153    5.161274
    5.600000    5.809982    5.844494    5.370513
    5.700000    5.580328    5.869401    5.538601
    5.800000    5.183258    5.647647    5.417100
    5.900000    5.002039    5.385321    5.306075
    6.000000    4.975799    5.330960    5.302560
    6.100000    4.844273    5.179409    5.172216
    6.200000    4.814059    4.977211    4.939541
    6.300000    4.747393    4.753188    4.671685
    6.400000    4.506113    4.624417    4.480035
```

### The onset and the weight

VASP's data file has the same curves more finely. Averaged over the three directions, over steps of 0.02 eV, and over each pair of arrangements, they are:

```
E (eV), at rest, pattern 1, pattern 2
1.82 0.0000 0.0001 0.0000
1.84 0.0000 0.0001 0.0000
1.86 0.0000 0.0002 0.0000
1.88 0.0000 0.0004 0.0000
1.90 0.0000 0.0007 0.0000
1.92 0.0000 0.0011 0.0000
1.94 0.0000 0.0017 0.0000
1.96 0.0000 0.0026 0.0000
1.98 0.0000 0.0039 0.0000
2.00 0.0000 0.0058 0.0000
2.02 0.0000 0.0085 0.0000
2.04 0.0000 0.0121 0.0000
2.06 0.0000 0.0165 0.0000
2.08 0.0000 0.0217 0.0000
2.10 0.0000 0.0269 0.0001
2.12 0.0000 0.0314 0.0002
2.14 0.0000 0.0348 0.0004
2.16 0.0000 0.0365 0.0009
2.18 0.0000 0.0364 0.0017
2.20 0.0000 0.0348 0.0032
2.22 0.0000 0.0321 0.0054
2.24 0.0000 0.0291 0.0086
2.26 0.0001 0.0264 0.0128
2.28 0.0002 0.0246 0.0178
2.30 0.0005 0.0241 0.0231
2.32 0.0010 0.0253 0.0283
2.34 0.0020 0.0282 0.0330
2.36 0.0038 0.0328 0.0369
2.38 0.0068 0.0387 0.0402
2.40 0.0112 0.0456 0.0437
2.42 0.0174 0.0529 0.0481
2.44 0.0256 0.0603 0.0545
2.46 0.0357 0.0674 0.0633
2.48 0.0471 0.0738 0.0746
2.50 0.0593 0.0795 0.0876
2.52 0.0714 0.0842 0.1009
2.54 0.0830 0.0880 0.1130
2.56 0.0939 0.0906 0.1224
2.58 0.1046 0.0923 0.1284
2.60 0.1159 0.0931 0.1310
2.62 0.1282 0.0935 0.1314
2.64 0.1413 0.0938 0.1311
2.66 0.1540 0.0944 0.1317
2.68 0.1643 0.0957 0.1342
2.70 0.1699 0.0977 0.1388
2.72 0.1696 0.1004 0.1447
2.74 0.1631 0.1033 0.1504
2.76 0.1517 0.1061 0.1546
2.78 0.1380 0.1087 0.1563
2.80 0.1245 0.1109 0.1552
2.82 0.1136 0.1133 0.1524
2.84 0.1064 0.1167 0.1491
2.86 0.1028 0.1221 0.1468
2.88 0.1015 0.1303 0.1468
2.90 0.1009 0.1417 0.1492
2.92 0.0993 0.1558 0.1536
2.94 0.0958 0.1720 0.1590
2.96 0.0903 0.1891 0.1646
2.98 0.0836 0.2061 0.1700
3.00 0.0773 0.2224 0.1753
3.02 0.0730 0.2377 0.1809
3.04 0.0725 0.2519 0.1877
3.06 0.0773 0.2649 0.1962
3.08 0.0881 0.2762 0.2070
3.10 0.1049 0.2850 0.2200
3.12 0.1270 0.2907 0.2352
3.14 0.1533 0.2931 0.2522
3.16 0.1821 0.2926 0.2709
3.18 0.2121 0.2904 0.2905
3.20 0.2424 0.2884 0.3107
3.22 0.2726 0.2884 0.3307
3.24 0.3026 0.2920 0.3499
3.26 0.3320 0.3001 0.3678
3.28 0.3596 0.3131 0.3836
3.30 0.3833 0.3306 0.3971
3.32 0.4004 0.3524 0.4081
3.34 0.4088 0.3777 0.4166
3.36 0.4072 0.4060 0.4230
3.38 0.3966 0.4361 0.4279
3.40 0.3796 0.4667 0.4322
3.42 0.3601 0.4959 0.4369
3.44 0.3422 0.5223 0.4429
3.46 0.3295 0.5445 0.4515
3.48 0.3237 0.5623 0.4631
3.50 0.3251 0.5764 0.4780
3.52 0.3328 0.5885 0.4959
3.54 0.3450 0.6002 0.5159
3.56 0.3606 0.6133 0.5370
3.58 0.3789 0.6286 0.5586
3.60 0.4004 0.6459 0.5803
3.62 0.4253 0.6643 0.6027
3.64 0.4534 0.6825 0.6269
3.66 0.4834 0.6992 0.6536
3.68 0.5135 0.7137 0.6835
3.70 0.5416 0.7257 0.7160
3.72 0.5667 0.7358 0.7500
3.74 0.5891 0.7453 0.7835
3.76 0.6110 0.7558 0.8149
3.78 0.6353 0.7694 0.8429
3.80 0.6652 0.7882 0.8674
3.82 0.7033 0.8142 0.8889
3.84 0.7514 0.8484 0.9088
3.86 0.8106 0.8908 0.9288
3.88 0.8812 0.9400 0.9503
3.90 0.9624 0.9934 0.9745
3.92 1.0516 1.0476 1.0018
3.94 1.1440 1.0990 1.0320
3.96 1.2320 1.1449 1.0642
3.98 1.3068 1.1835 1.0970
4.00 1.3597 1.2144 1.1289
4.02 1.3850 1.2377 1.1585
4.04 1.3810 1.2545 1.1851
4.06 1.3515 1.2658 1.2092
4.08 1.3041 1.2728 1.2321
4.10 1.2487 1.2768 1.2557
4.12 1.1947 1.2795 1.2821
4.14 1.1488 1.2832 1.3122
4.16 1.1142 1.2903 1.3462
4.18 1.0908 1.3033 1.3831
4.20 1.0769 1.3239 1.4219
4.22 1.0710 1.3527 1.4611
4.24 1.0729 1.3891 1.5001
4.26 1.0846 1.4317 1.5386
4.28 1.1094 1.4786 1.5770
4.30 1.1510 1.5284 1.6160
4.32 1.2112 1.5800 1.6561
4.34 1.2892 1.6333 1.6978
4.36 1.3810 1.6883 1.7417
4.38 1.4799 1.7450 1.7880
4.40 1.5781 1.8034 1.8368
4.42 1.6680 1.8629 1.8882
4.44 1.7439 1.9228 1.9419
4.46 1.8033 1.9826 1.9972
4.48 1.8466 2.0421 2.0531
4.50 1.8779 2.1019 2.1086
4.52 1.9032 2.1627 2.1625
4.54 1.9295 2.2256 2.2139
4.56 1.9631 2.2917 2.2625
4.58 2.0084 2.3612 2.3084
4.60 2.0674 2.4343 2.3520
4.62 2.1402 2.5107 2.3941
4.64 2.2254 2.5901 2.4357
4.66 2.3210 2.6725 2.4778
4.68 2.4241 2.7582 2.5216
4.70 2.5307 2.8470 2.5681
4.72 2.6349 2.9387 2.6187
4.74 2.7294 3.0319 2.6744
4.76 2.8067 3.1253 2.7360
4.78 2.8612 3.2171 2.8038
4.80 2.8914 3.3062 2.8775
4.82 2.9014 3.3922 2.9563
4.84 2.9003 3.4753 3.0393
4.86 2.9001 3.5559 3.1257
4.88 2.9126 3.6344 3.2150
4.90 2.9467 3.7109 3.3069
4.92 3.0066 3.7852 3.4020
4.94 3.0918 3.8570 3.5004
4.96 3.1986 3.9263 3.6020
4.98 3.3216 3.9937 3.7062
5.00 3.4557 4.0599 3.8116
5.02 3.5969 4.1263 3.9165
5.04 3.7428 4.1945 4.0191
5.06 3.8911 4.2658 4.1181
5.08 4.0390 4.3408 4.2129
5.10 4.1825 4.4196 4.3040
5.12 4.3167 4.5011 4.3929
5.14 4.4380 4.5835 4.4817
5.16 4.5456 4.6647 4.5724
5.18 4.6430 4.7432 4.6663
5.20 4.7379 4.8181 4.7636
5.22 4.8395 4.8896 4.8630
5.24 4.9555 4.9584 4.9624
5.26 5.0883 5.0255 5.0587
5.28 5.2338 5.0914 5.1492
5.30 5.3818 5.1566 5.2318
5.32 5.5192 5.2215 5.3057
5.34 5.6335 5.2863 5.3714
5.36 5.7165 5.3515 5.4308
5.38 5.7655 5.4177 5.4863
5.40 5.7839 5.4845 5.5405
5.42 5.7798 5.5506 5.5951
5.44 5.7644 5.6135 5.6506
5.46 5.7491 5.6697 5.7059
5.48 5.7442 5.7156 5.7590
5.50 5.7565 5.7482 5.8069
5.52 5.7885 5.7664 5.8470
5.54 5.8385 5.7708 5.8775
5.56 5.9018 5.7636 5.8985
5.58 5.9718 5.7481 5.9107
5.60 6.0413 5.7270 5.9156
5.62 6.1034 5.7022 5.9147
5.64 6.1512 5.6752 5.9085
5.66 6.1790 5.6466 5.8966
5.68 6.1828 5.6176 5.8780
5.70 6.1617 5.5897 5.8517
5.72 6.1187 5.5648 5.8168
5.74 6.0600 5.5444 5.7729
5.76 5.9936 5.5291 5.7204
5.78 5.9271 5.5182 5.6608
5.80 5.8657 5.5099 5.5973
5.82 5.8123 5.5014 5.5339
5.84 5.7671 5.4901 5.4754
5.86 5.7290 5.4738 5.4256
5.88 5.6957 5.4512 5.3867
5.90 5.6649 5.4219 5.3584
5.92 5.6339 5.3865 5.3382
5.94 5.6010 5.3464 5.3222
5.96 5.5658 5.3031 5.3062
5.98 5.5298 5.2590 5.2867
6.00 5.4956 5.2163 5.2619
6.02 5.4662 5.1769 5.2318
6.04 5.4432 5.1427 5.1978
6.06 5.4268 5.1146 5.1619
6.08 5.4151 5.0930 5.1259
6.10 5.4053 5.0767 5.0906
6.12 5.3942 5.0637 5.0559
6.14 5.3791 5.0515 5.0209
6.16 5.3583 5.0371 4.9846
6.18 5.3305 5.0181 4.9464
6.20 5.2952 4.9930 4.9063
6.22 5.2524 4.9616 4.8650
6.24 5.2022 4.9248 4.8239
6.26 5.1449 4.8843 4.7841
6.28 5.0809 4.8418 4.7464
6.30 5.0106 4.7991 4.7110
6.32 4.9348 4.7576 4.6775
6.34 4.8551 4.7181 4.6449
6.36 4.7743 4.6809 4.6123
6.38 4.6956 4.6461 4.5789
6.40 4.6225 4.6131 4.5444
```

Each is summed from zero, a row standing for 0.01 eV on either side, and the table gives the photon energy by which the area reaches each value. Areas are used since the mesh leaves spikes in the curve itself.

| Area under ε₂ from zero (eV) | Reached at rest by (eV) | At 300 K, pattern 1 (eV) | At 300 K, pattern 2 (eV) | Shift (meV) |
| --- | --- | --- | --- | --- |
| 0.01 | 2.578 | 2.371 | 2.491 | −147 ± 60 |
| 0.03 | 2.717 | 2.639 | 2.659 | −68 ± 10 |
| 0.1 | 3.246 | 3.092 | 3.095 | −152 ± 2 |
| 0.3 | 3.743 | 3.577 | 3.595 | −157 ± 9 |
| 1 | 4.384 | 4.263 | 4.270 | −118 ± 3 |
| 3 | 5.126 | 5.011 | 5.045 | −98 ± 17 |

The area in each window, in eV, shows how the motion changes the absorption there.

| Window (eV) | At rest | At 300 K |
| --- | --- | --- |
| 1.5 to 2.0 | 0.0000 | 0.0001 ± 0.0001 |
| 2.0 to 2.5 | 0.0036 | 0.0140 ± 0.0032 |
| 2.5 to 3.0 | 0.0587 | 0.0650 ± 0.0060 |
| 3.0 to 3.5 | 0.1306 | 0.1727 ± 0.0045 |
| 3.5 to 4.0 | 0.3398 | 0.3989 ± 0.0053 |
| 4.0 to 4.5 | 0.6681 | 0.7659 ± 0.0081 |
| 4.5 to 5.0 | 1.3057 | 1.4711 ± 0.0666 |
| 5.0 to 5.5 | 2.4739 | 2.4736 ± 0.0063 |
| 5.5 to 6.0 | 2.9382 | 2.8022 ± 0.0265 |

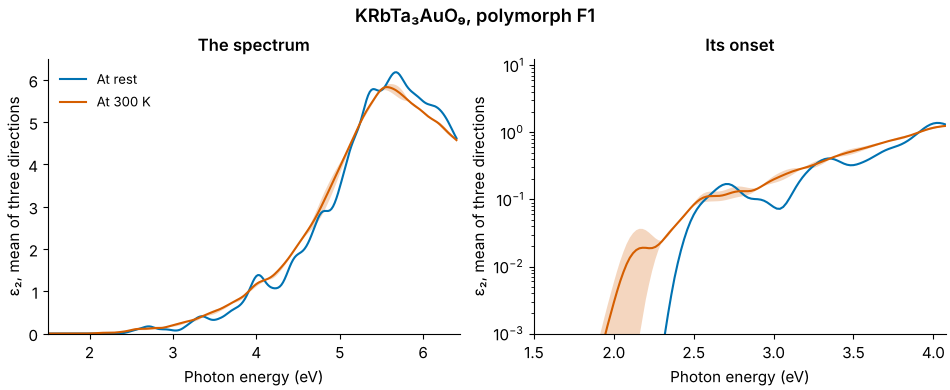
The imaginary part of the permittivity in a supercell of 120 atoms, at rest and displaced as at 300 K, on a linear and a logarithmic scale. The shading spans the two pairs of arrangements. Both curves have the same Gaussian smearing of 0.1 eV.

### Limits

The mesh's least gap at rest is 2.44 eV, against 2.44 eV at the wave vectors where the gap's shift is followed. A mesh this coarse can leave false peaks in either curve, and no finer one was tried.

The smallest areas can follow the smearing's tail and each arrangement's outermost levels, whose least gaps on the mesh are 1.97, 2.16, 2.31 and 2.31 eV. Those depend on the supercell's size, so these shifts aren't the gap's.

Electrons and holes don't interact, the gap is that of r²SCAN+rVV10, and spin–orbit coupling, thermal expansion and polar waves longer than the supercell are left out.

The bars are half the difference between two pairs of arrangements, and at least one in the last digit. They cover sampling alone, and two pairs can agree by chance.

The displacements are those of PET-MAD's harmonic phonons, and DFT's restoring work on them is 1.10 times the harmonic one.

### Wall time and hardware

VASP, r²SCAN+rVV10, self-consistent density and optical spectrum of a supercell of 120 atoms: a median of 71 min of wall time each (63 to 116 over 5 runs, to the nearest minute), on 60 virtual x86-64 CPUs of shared hosts, with one rank on each or on every other one
